# The search for the structures of Ce3Tl2Zn2O9

The nominal charges in Ce3Tl2Zn2O9 are Ce +4, Tl +1, Zn +2 and O -2. A search relaxed 33436 starts, in cells of up to 64 atoms, and found 4333 distinct states, numbered from the lowest. These energies come from a learned interatomic potential, not from DFT, and are for static structures at zero pressure. They are in meV per atom above the lowest state. A structure is given by its space group, its conventional cell in Å and degrees, and one atom of each site, with its Wyckoff position and fractional coordinates. Wave vectors and meshes refer to the primitive cell that was calculated, which isn't always the one printed. An atom's neighbours are those within 1.2 times the distance of its nearest, with each distance scaled by the two atoms' covalent radii, and any within the sum of those radii.

## The course of the search

Of the states, 4 lie within 5 meV/atom of the lowest, 38 within 10, 352 within 25, 1078 within 50 and 2559 within 100. After the first search, 3 more lineages each began from starts of their own, and then all were merged. Before the merger the first search ended at 0.0 meV/atom, and the others at +30.9, +36.6 and +31.6. No start reached the lowest state directly: it came from changing or reordering another, so a lower state may well exist. Within 50 meV/atom of it, starts reached 1074 states, 761 of them only once and 92 twice. By the Chao1 estimate about 3109 more in that range were missed.

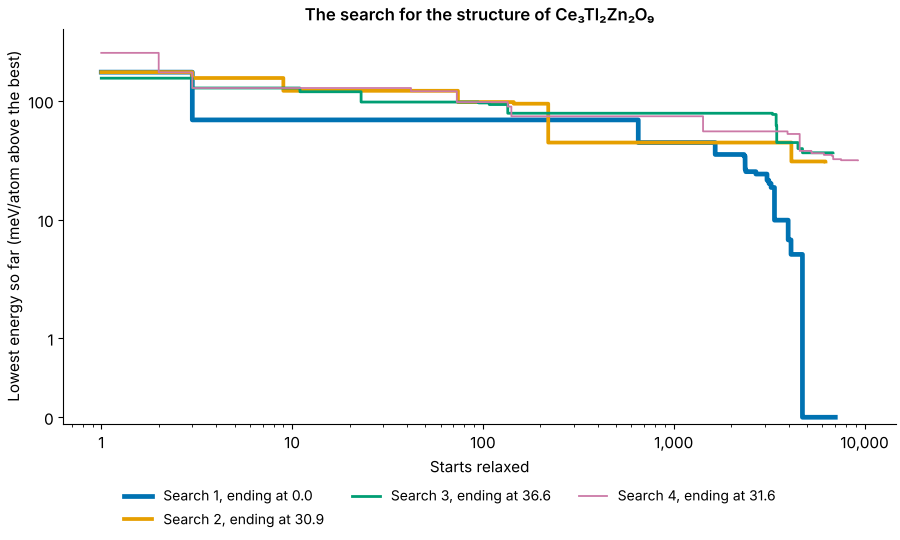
The lowest energy against the number of starts in 4 independent searches, which ended at 0.0, 30.9, 36.6 and 31.6 meV/atom above the lowest state. They were then merged, and 3,960 more starts, not shown, found nothing lower. The energy axis is linear up to 1 meV/atom and logarithmic above.

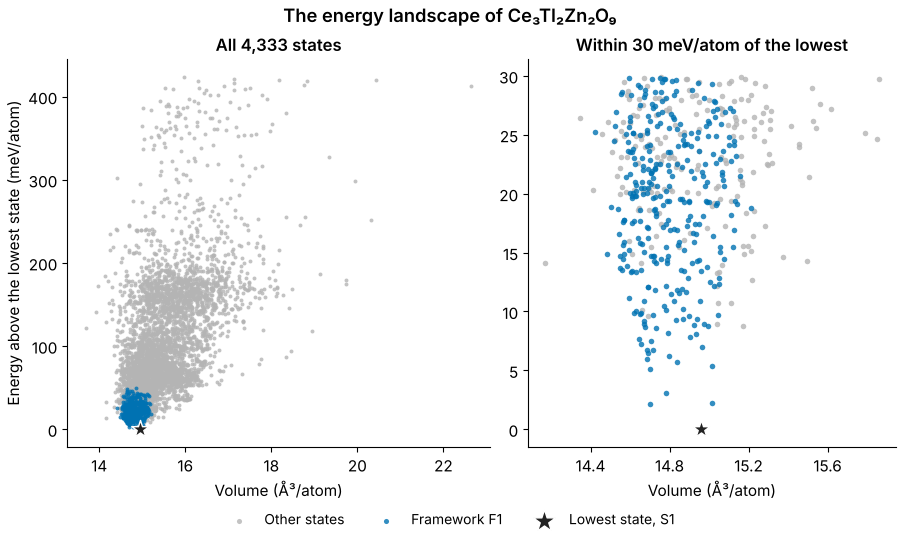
The energy and volume of the 4,333 states that the search relaxed fully, of which 498 lie within 30 meV/atom of the lowest. The lowest, S1, has space group P1 and 14.96 Å³/atom. Only the lower starts were followed to the end, so high states are under-counted. A framework's colour marks any state that loosely matches its geometry, in a cell of any size.

## The low-lying structures

S1, with 64 atoms in the cell that was calculated:
P1; a 7.682, b 7.745, c 16.433, α 83.0, β 80.6, γ 89.9
Ce 0.152 0.385 0.494
Ce 0.152 0.893 0.488
Ce 0.463 0.677 0.329
Ce 0.844 0.606 0.662
Ce 0.325 0.600 0.659
Ce 0.458 0.183 0.323
Ce 0.642 0.892 0.493
Ce 0.643 0.385 0.500
Ce 0.950 0.192 0.329
Ce 0.340 0.100 0.659
Ce 0.841 0.082 0.658
Ce 0.944 0.669 0.334
Tl 0.061 0.285 0.835
Tl 0.497 0.234 0.021
Tl 0.758 0.578 0.883
Tl 0.501 0.727 0.062
Tl 0.217 0.569 0.937
Tl 0.765 0.478 0.159
Tl 0.040 0.208 0.065
Tl 0.811 0.970 0.953
Zn 0.282 0.989 0.184
Zn 0.729 0.950 0.193
Zn 0.087 0.827 0.791
Zn 0.541 0.859 0.796
Zn 0.077 0.782 0.113
Zn 0.234 0.445 0.192
Zn 0.501 0.290 0.804
Zn 0.292 0.964 0.938
O 0.463 0.778 0.912
O 0.310 0.342 0.736
O 0.286 0.979 0.064
O 0.212 0.193 0.235
O 0.886 0.932 0.091
O 0.477 0.942 0.242
O 0.111 0.805 0.230
O 0.348 0.821 0.735
O 0.184 0.163 0.404
O 0.183 0.659 0.404
O 0.121 0.617 0.572
O 0.362 0.872 0.571
O 0.058 0.606 0.742
O 0.369 0.365 0.575
O 0.430 0.914 0.407
O 0.924 0.916 0.403
O 0.609 0.621 0.589
O 0.081 0.859 0.908
O 0.679 0.466 0.770
O 0.783 0.822 0.743
O 0.750 0.166 0.246
O 0.733 0.711 0.255
O 0.446 0.463 0.248
O 0.989 0.452 0.257
O 0.219 0.584 0.087
O 0.575 0.102 0.738
O 0.666 0.654 0.421
O 0.670 0.165 0.411
O 0.874 0.870 0.573
O 0.863 0.359 0.594
O 0.617 0.112 0.575
O 0.122 0.120 0.569
O 0.920 0.402 0.422
O 0.430 0.407 0.412
O 0.063 0.067 0.734
O 0.367 0.204 0.909
Ce has 7 or 8 O at 2.13–2.55 Å; Tl has 2 to 4 O at 2.27–2.78 Å (uncounted ones from 2.86); Zn has 4 O at 1.90–2.20 Å.
Volume 14.96 Å³/atom. Energy 0.0 meV/atom.
By those neighbours, the Ce polyhedra share corners and edges with one another and form sheets; the Tl polyhedra share corners and edges with one another and form isolated groups; the Zn polyhedra share corners and edges with one another and form sheets. All the bonds between cations and anions together form a three-dimensional network.

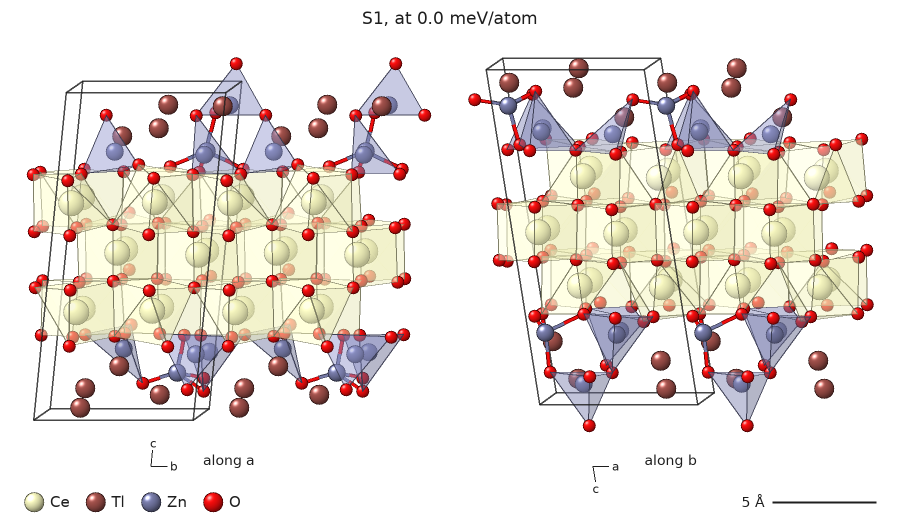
S1, at 0.0 meV/atom, seen along a (left) and along b (right), with its conventional cell outlined. Polyhedra are drawn round Ce and Zn where four to nine neighbours enclose it, and the bonds of Tl are left out.

S2, with 64 atoms in the cell that was calculated:
P-1; a 7.639, b 7.792, c 15.982, α 84.2, β 83.9, γ 89.8
Ce 1a 0.000 0.000 0.000
Ce 1c 0.000 0.500 0.000
Ce 2i 0.293 0.296 0.832
Ce 2i 0.706 0.224 0.174
Ce 2i 0.223 0.219 0.168
Ce 1e 0.500 0.500 0.000
Ce 1d 0.500 0.000 0.000
Ce 2i 0.211 0.720 0.166
Tl 2i 0.333 0.806 0.598
Tl 2i 0.127 0.178 0.449
Tl 2i 0.370 0.351 0.572
Tl 2i 0.382 0.926 0.347
Zn 2i 0.068 0.518 0.695
Zn 2i 0.597 0.552 0.699
Zn 2i 0.969 0.908 0.316
Zn 2i 0.864 0.407 0.555
O 2i 0.364 0.487 0.421
O 2i 0.194 0.963 0.240
O 2i 0.291 0.555 0.740
O 2i 0.175 0.903 0.718
O 2i 0.273 0.516 0.912
O 2i 0.063 0.569 0.574
O 2i 0.164 0.443 0.248
O 2i 0.020 0.764 0.905
O 2i 0.019 0.268 0.923
O 2i 0.235 0.487 0.081
O 2i 0.231 0.983 0.074
O 2i 0.478 0.231 0.086
O 2i 0.445 0.220 0.255
O 2i 0.558 0.309 0.756
O 2i 0.275 0.023 0.899
O 2i 0.070 0.277 0.754
O 2i 0.939 0.172 0.580
O 2i 0.520 0.265 0.920
Ce has 7 or 8 O at 2.18–2.50 Å; Tl has 1 to 4 O at 2.34–2.89 Å (uncounted ones from 2.83); Zn has 4 O at 1.91–2.11 Å.
Volume 14.70 Å³/atom. Energy +2.1 meV/atom.
By those neighbours, the Ce polyhedra share corners and edges with one another and form sheets; the Tl polyhedra share corners and edges with one another and form isolated groups and chains; the Zn polyhedra share corners and edges with one another and form isolated groups. All the bonds between cations and anions together form a three-dimensional network.

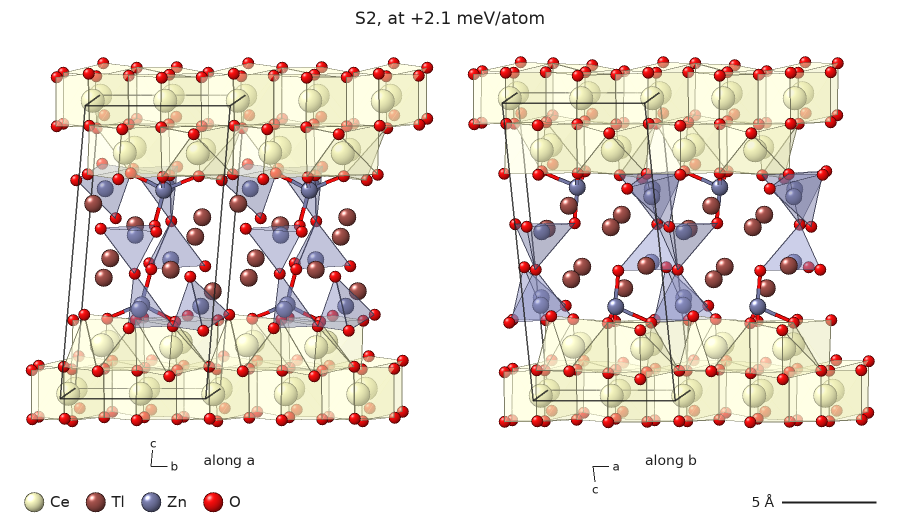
S2, at +2.1 meV/atom, seen along a (left) and along b (right), with its conventional cell outlined. Polyhedra are drawn round Ce and Zn where four to nine neighbours enclose it, and the bonds of Tl are left out.

S3, with 64 atoms in the cell that was calculated:
P1; a 7.696, b 7.722, c 16.317, α 83.4, β 85.9, γ 89.8
Ce 0.854 0.972 0.501
Ce 0.847 0.467 0.507
Ce 0.061 0.681 0.671
Ce 0.135 0.271 0.345
Ce 0.616 0.262 0.343
Ce 0.083 0.183 0.670
Ce 0.354 0.471 0.513
Ce 0.351 0.967 0.507
Ce 0.579 0.164 0.672
Ce 0.628 0.761 0.339
Ce 0.128 0.746 0.343
Ce 0.588 0.687 0.675
Tl 0.403 0.549 0.173
Tl 0.583 0.629 0.891
Tl 0.735 0.847 0.037
Tl 0.461 0.148 0.977
Tl 0.165 0.862 0.080
Tl 0.270 0.916 0.848
Tl 0.083 0.558 0.954
Tl 0.717 0.356 0.071
Zn 0.858 0.396 0.807
Zn 0.285 0.356 0.816
Zn 0.419 0.055 0.209
Zn 0.867 0.023 0.198
Zn 0.973 0.159 0.951
Zn 0.823 0.947 0.806
Zn 0.912 0.562 0.207
Zn 0.107 0.264 0.127
O 0.925 0.094 0.078
O 0.129 0.527 0.267
O 0.842 0.378 0.926
O 0.337 0.200 0.589
O 0.600 0.908 0.755
O 0.059 0.911 0.745
O 0.209 0.262 0.929
O 0.374 0.813 0.265
O 0.332 0.162 0.749
O 0.334 0.697 0.603
O 0.614 0.987 0.422
O 0.608 0.491 0.430
O 0.860 0.246 0.417
O 0.369 0.240 0.429
O 0.091 0.953 0.580
O 0.587 0.951 0.587
O 0.911 0.794 0.252
O 0.309 0.121 0.109
O 0.676 0.518 0.265
O 0.646 0.040 0.257
O 0.810 0.199 0.749
O 0.811 0.630 0.754
O 0.094 0.426 0.749
O 0.453 0.536 0.781
O 0.894 0.943 0.917
O 0.012 0.188 0.243
O 0.840 0.706 0.586
O 0.842 0.194 0.583
O 0.116 0.492 0.430
O 0.117 0.989 0.413
O 0.368 0.735 0.431
O 0.859 0.736 0.421
O 0.593 0.444 0.601
O 0.081 0.448 0.589
O 0.385 0.269 0.266
O 0.980 0.478 0.102
Ce has 7 or 8 O at 2.13–2.52 Å; Tl has 2 to 4 O at 2.28–2.74 Å (uncounted ones from 2.82); Zn has 4 O at 1.91–2.18 Å.
Volume 15.01 Å³/atom. Energy +2.2 meV/atom.
By those neighbours, the Ce polyhedra share corners and edges with one another and form sheets; the Tl polyhedra share corners and edges with one another and form isolated groups; the Zn polyhedra share corners and edges with one another and form sheets. All the bonds between cations and anions together form a three-dimensional network.

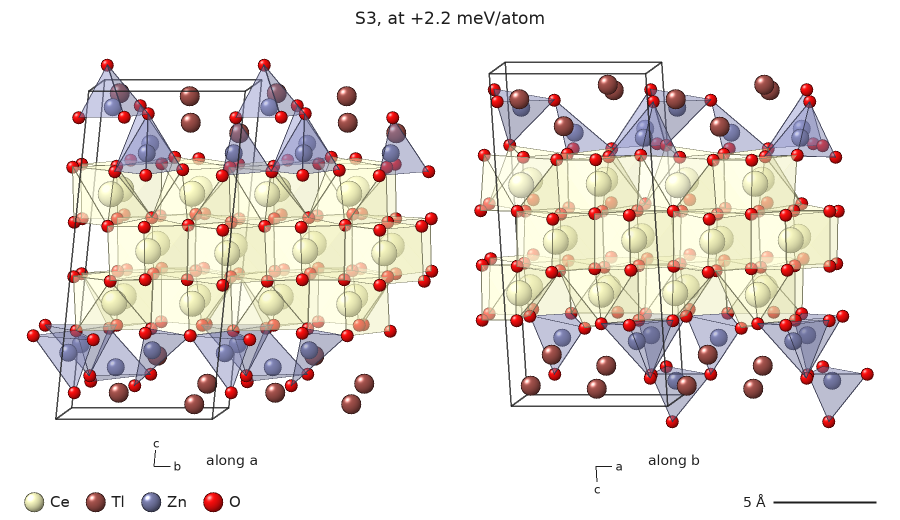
S3, at +2.2 meV/atom, seen along a (left) and along b (right), with its conventional cell outlined. Polyhedra are drawn round Ce and Zn, and the bonds of Tl are left out.

S4, with 64 atoms in the cell that was calculated:
P1; a 7.644, b 7.756, c 16.301, α 82.1, β 81.2, γ 89.6
Ce 0.737 0.409 0.502
Ce 0.739 0.917 0.495
Ce 0.556 0.708 0.330
Ce 0.448 0.615 0.667
Ce 0.935 0.625 0.668
Ce 0.550 0.212 0.326
Ce 0.249 0.914 0.495
Ce 0.248 0.411 0.501
Ce 0.046 0.221 0.333
Ce 0.937 0.101 0.663
Ce 0.437 0.116 0.665
Ce 0.038 0.697 0.337
Tl 0.612 0.308 0.837
Tl 0.605 0.257 0.034
Tl 0.899 0.582 0.900
Tl 0.599 0.771 0.056
Tl 0.334 0.581 0.938
Tl 0.855 0.511 0.160
Tl 0.137 0.252 0.066
Tl 0.914 0.022 0.955
Zn 0.372 0.022 0.186
Zn 0.825 0.984 0.195
Zn 0.632 0.837 0.798
Zn 0.147 0.873 0.798
Zn 0.166 0.809 0.118
Zn 0.327 0.477 0.194
Zn 0.181 0.303 0.812
Zn 0.333 0.983 0.941
O 0.192 0.184 0.922
O 0.148 0.121 0.743
O 0.387 0.022 0.062
O 0.312 0.223 0.241
O 0.216 0.828 0.234
O 0.572 0.974 0.243
O 0.985 0.969 0.094
O 0.668 0.604 0.752
O 0.765 0.191 0.414
O 0.762 0.682 0.420
O 0.956 0.381 0.601
O 0.965 0.889 0.579
O 0.711 0.638 0.584
O 0.218 0.641 0.587
O 0.021 0.941 0.407
O 0.522 0.940 0.410
O 0.066 0.511 0.772
O 0.526 0.832 0.914
O 0.417 0.352 0.744
O 0.386 0.836 0.742
O 0.842 0.197 0.250
O 0.829 0.742 0.256
O 0.538 0.496 0.251
O 0.083 0.482 0.260
O 0.315 0.622 0.088
O 0.925 0.842 0.752
O 0.276 0.683 0.413
O 0.277 0.190 0.411
O 0.470 0.893 0.577
O 0.464 0.385 0.582
O 0.218 0.135 0.577
O 0.714 0.137 0.579
O 0.522 0.434 0.416
O 0.016 0.428 0.427
O 0.664 0.087 0.743
O 0.125 0.817 0.919
Ce has 7 or 8 O at 2.14–2.55 Å; Tl has 1 to 4 O at 2.27–2.66 Å; Zn has 3 to 5 O at 1.90–2.25 Å.
Volume 14.78 Å³/atom. Energy +3.1 meV/atom.
By those neighbours, the Ce polyhedra share corners and edges with one another and form sheets; the Tl polyhedra share corners and edges with one another and form isolated groups; the Zn polyhedra share corners with one another and form sheets. All the bonds between cations and anions together form a three-dimensional network.

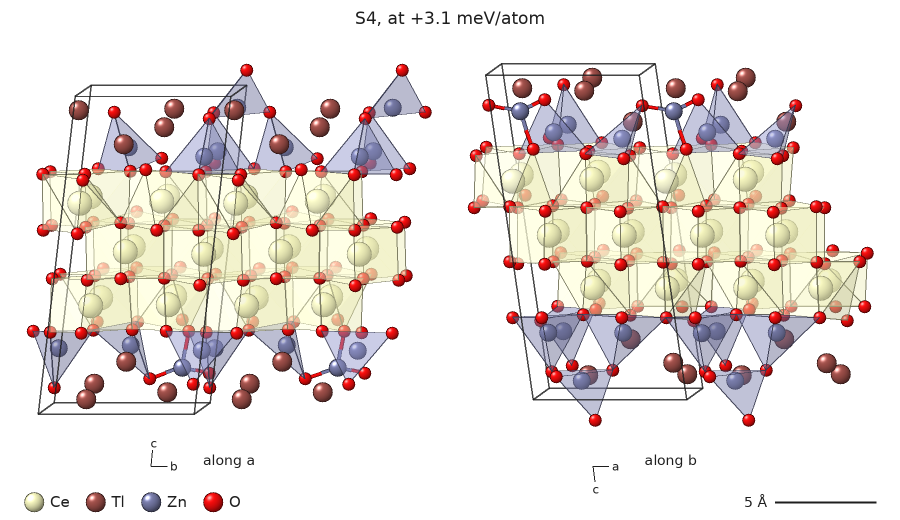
S4, at +3.1 meV/atom, seen along a (left) and along b (right), with its conventional cell outlined. Polyhedra are drawn round Ce and Zn where four to nine neighbours enclose it, and the bonds of Tl are left out.

S5, with 64 atoms in the cell that was calculated:
P1; a 7.691, b 7.704, c 16.113, α 83.3, β 82.9, γ 90.0
Ce 0.613 0.848 0.504
Ce 0.106 0.848 0.507
Ce 0.318 0.549 0.669
Ce 0.394 0.139 0.331
Ce 0.401 0.656 0.336
Ce 0.814 0.561 0.680
Ce 0.105 0.357 0.501
Ce 0.617 0.355 0.498
Ce 0.818 0.061 0.672
Ce 0.900 0.643 0.335
Ce 0.916 0.139 0.335
Ce 0.320 0.077 0.662
Tl 0.699 0.909 0.162
Tl 0.756 0.527 0.944
Tl 0.432 0.228 0.094
Tl 0.243 0.511 0.905
Tl 0.436 0.713 0.058
Tl 0.516 0.239 0.841
Tl 0.777 0.993 0.951
Tl 0.991 0.230 0.074
Zn 0.009 0.783 0.810
Zn 0.045 0.239 0.804
Zn 0.178 0.904 0.199
Zn 0.153 0.427 0.203
Zn 0.190 0.950 0.945
Zn 0.538 0.792 0.809
Zn 0.711 0.463 0.189
Zn 0.032 0.671 0.060
O 0.210 0.479 0.081
O 0.661 0.660 0.256
O 0.995 0.760 0.934
O 0.786 0.790 0.764
O 0.070 0.008 0.747
O 0.076 0.576 0.758
O 0.051 0.155 0.923
O 0.183 0.638 0.255
O 0.839 0.831 0.595
O 0.333 0.828 0.598
O 0.382 0.869 0.425
O 0.127 0.630 0.421
O 0.407 0.916 0.251
O 0.634 0.623 0.420
O 0.080 0.575 0.589
O 0.086 0.090 0.581
O 0.378 0.380 0.406
O 0.167 0.877 0.077
O 0.517 0.307 0.221
O 0.176 0.178 0.242
O 0.823 0.291 0.756
O 0.285 0.289 0.746
O 0.517 0.574 0.755
O 0.535 0.025 0.740
O 0.387 0.807 0.912
O 0.902 0.399 0.257
O 0.344 0.337 0.577
O 0.832 0.329 0.589
O 0.131 0.119 0.415
O 0.640 0.126 0.398
O 0.886 0.374 0.420
O 0.879 0.870 0.426
O 0.595 0.086 0.573
O 0.596 0.580 0.586
O 0.930 0.911 0.257
O 0.824 0.532 0.078
Ce has 7 or 8 O at 2.17–2.58 Å; Tl has 2 to 5 O at 2.30–3.04 Å (uncounted ones from 2.88); Zn has 4 or 5 O at 1.90–2.29 Å.
Volume 14.70 Å³/atom. Energy +5.1 meV/atom.
By those neighbours, the Ce polyhedra share corners and edges with one another and form sheets; the Tl polyhedra share corners and edges with one another and form isolated groups and chains; the Zn polyhedra share corners and edges with one another and form sheets. All the bonds between cations and anions together form a three-dimensional network.

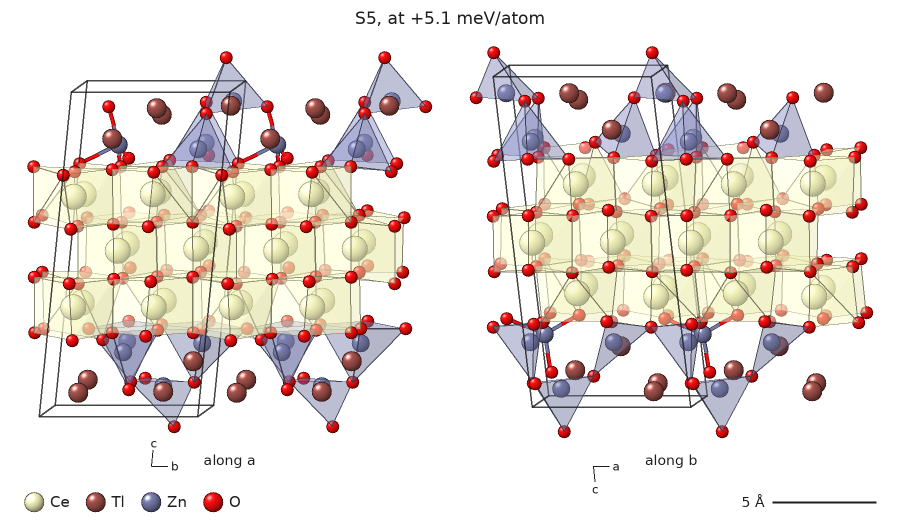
S5, at +5.1 meV/atom, seen along a (left) and along b (right), with its conventional cell outlined. Polyhedra are drawn round Ce and Zn where four to nine neighbours enclose it, and the bonds of Tl are left out.

S6, with 64 atoms in the cell that was calculated:
P1; a 7.684, b 7.719, c 16.541, α 83.1, β 80.6, γ 89.8
Ce 0.157 0.394 0.493
Ce 0.153 0.895 0.493
Ce 0.469 0.686 0.329
Ce 0.834 0.594 0.659
Ce 0.357 0.602 0.658
Ce 0.461 0.188 0.324
Ce 0.652 0.901 0.493
Ce 0.647 0.390 0.493
Ce 0.960 0.198 0.328
Ce 0.338 0.099 0.656
Ce 0.841 0.117 0.658
Ce 0.950 0.676 0.333
Tl 0.067 0.277 0.835
Tl 0.502 0.255 0.022
Tl 0.734 0.537 0.872
Tl 0.506 0.725 0.055
Tl 0.191 0.583 0.942
Tl 0.769 0.486 0.160
Tl 0.047 0.216 0.068
Tl 0.806 0.982 0.962
Zn 0.294 0.998 0.183
Zn 0.736 0.957 0.195
Zn 0.066 0.852 0.801
Zn 0.496 0.818 0.796
Zn 0.085 0.792 0.116
Zn 0.243 0.453 0.193
Zn 0.531 0.266 0.793
Zn 0.305 0.984 0.939
O 0.445 0.776 0.914
O 0.325 0.335 0.733
O 0.292 0.986 0.065
O 0.223 0.200 0.237
O 0.892 0.940 0.094
O 0.484 0.949 0.243
O 0.118 0.819 0.232
O 0.293 0.821 0.733
O 0.188 0.170 0.406
O 0.186 0.663 0.409
O 0.878 0.371 0.577
O 0.379 0.876 0.572
O 0.126 0.623 0.582
O 0.370 0.371 0.573
O 0.431 0.920 0.408
O 0.932 0.920 0.408
O 0.618 0.617 0.577
O 0.081 0.892 0.914
O 0.575 0.614 0.742
O 0.935 0.677 0.763
O 0.759 0.173 0.247
O 0.740 0.717 0.254
O 0.452 0.473 0.248
O 0.998 0.461 0.255
O 0.224 0.592 0.089
O 0.573 0.043 0.737
O 0.673 0.666 0.416
O 0.676 0.167 0.410
O 0.865 0.874 0.582
O 0.778 0.331 0.742
O 0.620 0.129 0.574
O 0.127 0.121 0.570
O 0.926 0.409 0.416
O 0.436 0.414 0.409
O 0.052 0.079 0.734
O 0.402 0.216 0.903
Ce has 7 or 8 O at 2.13–2.49 Å; Tl has 2 to 4 O at 2.27–2.79 Å; Zn has 4 O at 1.91–2.18 Å.
Volume 15.01 Å³/atom. Energy +5.4 meV/atom.
By those neighbours, the Ce polyhedra share corners and edges with one another and form sheets; the Tl polyhedra share corners and edges with one another and form isolated groups; the Zn polyhedra share corners and edges with one another and form sheets. All the bonds between cations and anions together form a three-dimensional network.

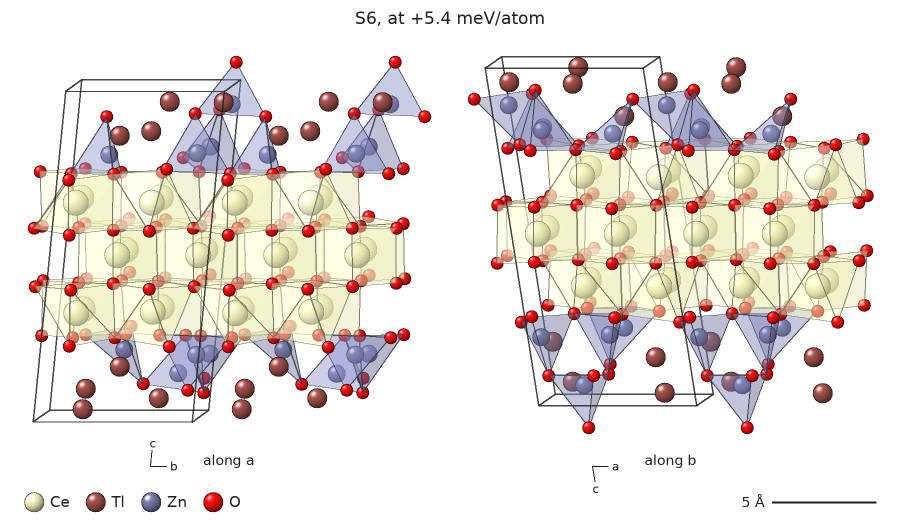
S6, at +5.4 meV/atom, seen along a (left) and along b (right), with its conventional cell outlined. Polyhedra are drawn round Ce and Zn, and the bonds of Tl are left out.

S7, with 64 atoms in the cell that was calculated:
P1; a 7.638, b 7.750, c 16.383, α 82.6, β 80.9, γ 89.6
Ce 0.159 0.403 0.494
Ce 0.160 0.903 0.500
Ce 0.461 0.699 0.328
Ce 0.851 0.122 0.663
Ce 0.336 0.605 0.667
Ce 0.468 0.195 0.331
Ce 0.649 0.405 0.498
Ce 0.650 0.899 0.505
Ce 0.957 0.709 0.336
Ce 0.353 0.105 0.665
Ce 0.850 0.596 0.669
Ce 0.951 0.185 0.337
Tl 0.768 0.511 0.891
Tl 0.518 0.280 0.071
Tl 0.829 0.077 0.957
Tl 0.505 0.756 0.038
Tl 0.265 0.493 0.915
Tl 0.770 0.989 0.166
Tl 0.024 0.706 0.053
Tl 0.064 0.828 0.838
Zn 0.239 0.966 0.195
Zn 0.736 0.470 0.197
Zn 0.087 0.307 0.794
Zn 0.506 0.841 0.817
Zn 0.092 0.295 0.114
Zn 0.279 0.507 0.193
Zn 0.555 0.264 0.804
Zn 0.289 0.090 0.958
O 0.382 0.872 0.926
O 0.358 0.343 0.743
O 0.237 0.096 0.083
O 0.147 0.292 0.233
O 0.219 0.710 0.245
O 0.452 0.978 0.251
O 0.894 0.440 0.097
O 0.075 0.096 0.738
O 0.191 0.174 0.408
O 0.187 0.678 0.414
O 0.435 0.430 0.412
O 0.378 0.883 0.582
O 0.131 0.132 0.574
O 0.618 0.622 0.593
O 0.436 0.920 0.417
O 0.933 0.429 0.406
O 0.320 0.824 0.744
O 0.094 0.221 0.912
O 0.671 0.672 0.775
O 0.799 0.334 0.752
O 0.753 0.682 0.255
O 0.741 0.228 0.258
O 0.484 0.463 0.247
O 0.993 0.966 0.260
O 0.282 0.510 0.072
O 0.589 0.056 0.745
O 0.673 0.170 0.421
O 0.677 0.677 0.422
O 0.881 0.382 0.579
O 0.872 0.878 0.599
O 0.626 0.137 0.582
O 0.130 0.632 0.581
O 0.927 0.920 0.426
O 0.371 0.379 0.578
O 0.066 0.560 0.750
O 0.484 0.277 0.921
Ce has 7 or 8 O at 2.16–2.52 Å; Tl has 1 to 4 O at 2.27–2.78 Å; Zn has 4 O at 1.90–2.19 Å.
Volume 14.84 Å³/atom. Energy +5.7 meV/atom.
By those neighbours, the Ce polyhedra share corners and edges with one another and form sheets; the Tl polyhedra share corners and edges with one another and form isolated groups; the Zn polyhedra share corners and edges with one another and form sheets. All the bonds between cations and anions together form a three-dimensional network.

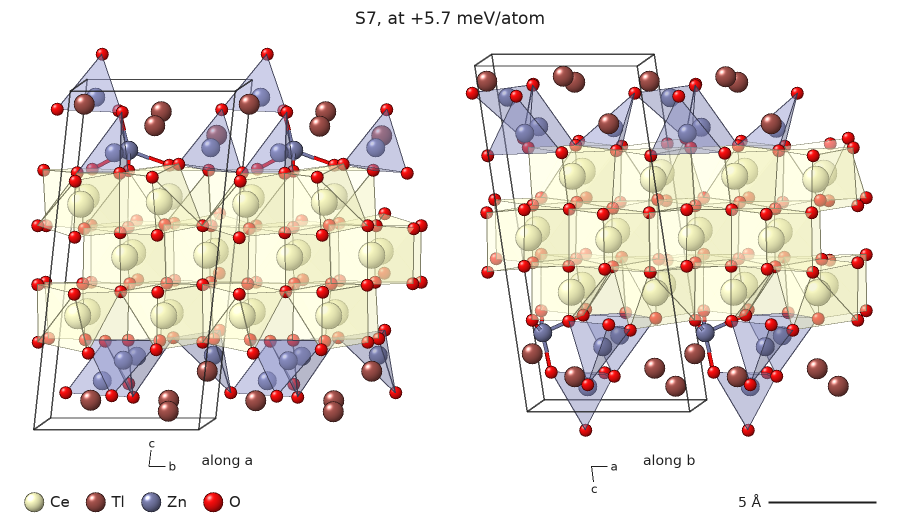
S7, at +5.7 meV/atom, seen along a (left) and along b (right), with its conventional cell outlined. Polyhedra are drawn round Ce and Zn where four to nine neighbours enclose it, and the bonds of Tl are left out.

S8, with 64 atoms in the cell that was calculated:
P1; a 7.640, b 7.784, c 16.011, α 95.9, β 97.1, γ 90.0
Ce 0.839 0.620 0.489
Ce 0.844 0.117 0.489
Ce 0.546 0.323 0.324
Ce 0.132 0.397 0.666
Ce 0.651 0.401 0.659
Ce 0.542 0.843 0.317
Ce 0.345 0.123 0.494
Ce 0.340 0.620 0.495
Ce 0.063 0.838 0.324
Ce 0.634 0.901 0.658
Ce 0.134 0.917 0.660
Ce 0.048 0.339 0.325
Tl 0.497 0.807 0.085
Tl 0.699 0.443 0.935
Tl 0.206 0.437 0.895
Tl 0.467 0.271 0.071
Tl 0.897 0.708 0.836
Tl 0.210 0.541 0.145
Tl 0.956 0.811 0.050
Tl 0.226 0.962 0.927
Zn 0.764 0.099 0.187
Zn 0.240 0.068 0.192
Zn 0.898 0.172 0.795
Zn 0.422 0.142 0.795
Zn 0.963 0.216 0.041
Zn 0.801 0.527 0.174
Zn 0.473 0.709 0.809
Zn 0.677 0.030 0.937
O 0.458 0.166 0.918
O 0.657 0.659 0.729
O 0.540 0.066 0.231
O 0.662 0.720 0.208
O 0.189 0.102 0.072
O 0.564 0.102 0.404
O 0.762 0.055 0.065
O 0.627 0.177 0.739
O 0.820 0.858 0.395
O 0.821 0.346 0.409
O 0.864 0.392 0.575
O 0.623 0.133 0.572
O 0.910 0.398 0.745
O 0.609 0.637 0.565
O 0.028 0.581 0.251
O 0.081 0.107 0.410
O 0.370 0.381 0.589
O 0.892 0.156 0.915
O 0.306 0.524 0.773
O 0.176 0.175 0.751
O 0.998 0.059 0.243
O 0.277 0.312 0.248
O 0.568 0.596 0.389
O 0.764 0.342 0.243
O 0.890 0.450 0.069
O 0.392 0.895 0.740
O 0.323 0.358 0.417
O 0.321 0.848 0.408
O 0.109 0.136 0.579
O 0.120 0.644 0.592
O 0.365 0.894 0.575
O 0.861 0.881 0.567
O 0.070 0.602 0.416
O 0.278 0.838 0.237
O 0.905 0.930 0.737
O 0.632 0.789 0.909
Ce has 7 or 8 O at 2.18–2.57 Å; Tl has 1 to 4 O at 2.32–2.85 Å (uncounted ones from 2.87); Zn has 4 or 5 O at 1.90–2.32 Å.
Volume 14.68 Å³/atom. Energy +6.0 meV/atom.
By those neighbours, the Ce polyhedra share corners and edges with one another and form sheets; the Tl polyhedra share corners and edges with one another and form isolated groups and chains; the Zn polyhedra share corners and edges with one another and form chains. All the bonds between cations and anions together form a three-dimensional network.

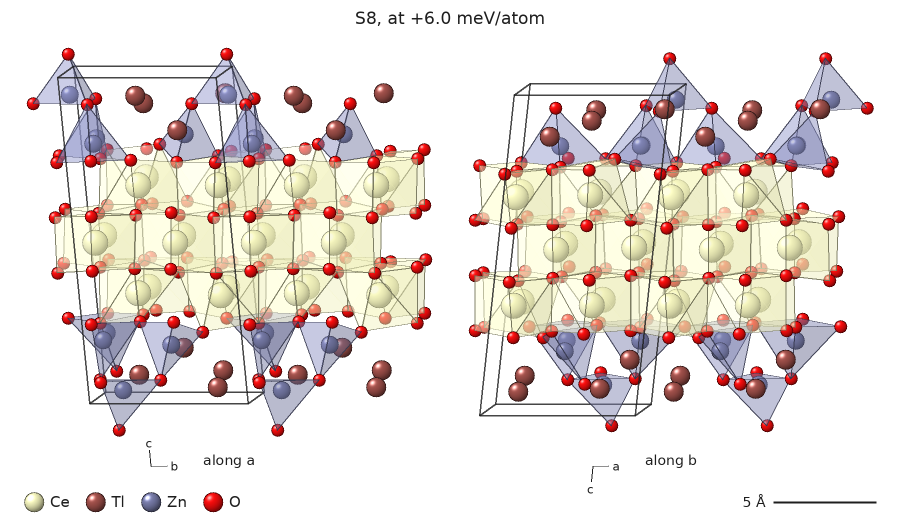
S8, at +6.0 meV/atom, seen along a (left) and along b (right), with its conventional cell outlined. Polyhedra are drawn round Ce and Zn, and the bonds of Tl are left out.

S9, with 64 atoms in the cell that was calculated:
P1; a 7.702, b 7.703, c 16.139, α 96.9, β 94.9, γ 90.0
Ce 0.436 0.597 0.495
Ce 0.438 0.099 0.497
Ce 0.656 0.315 0.330
Ce 0.220 0.403 0.668
Ce 0.706 0.395 0.670
Ce 0.142 0.801 0.333
Ce 0.935 0.102 0.502
Ce 0.932 0.594 0.501
Ce 0.666 0.799 0.327
Ce 0.219 0.878 0.660
Ce 0.723 0.891 0.667
Ce 0.161 0.304 0.334
Tl 0.491 0.696 0.837
Tl 0.124 0.762 0.067
Tl 0.243 0.432 0.913
Tl 0.547 0.205 0.034
Tl 0.815 0.455 0.952
Tl 0.363 0.485 0.158
Tl 0.650 0.763 0.102
Tl 0.800 0.942 0.931
Zn 0.353 0.054 0.182
Zn 0.921 0.022 0.201
Zn 0.971 0.170 0.805
Zn 0.510 0.162 0.799
Zn 0.037 0.201 0.060
Zn 0.894 0.493 0.198
Zn 0.009 0.700 0.799
Zn 0.213 0.008 0.931
O 0.394 0.147 0.898
O 0.226 0.669 0.742
O 0.273 0.088 0.065
O 0.550 0.922 0.219
O 0.886 0.256 0.254
O 0.168 0.021 0.255
O 0.900 0.994 0.081
O 0.062 0.383 0.774
O 0.416 0.816 0.395
O 0.924 0.329 0.421
O 0.203 0.617 0.579
O 0.701 0.116 0.581
O 0.202 0.125 0.594
O 0.458 0.371 0.581
O 0.170 0.077 0.423
O 0.672 0.078 0.408
O 0.768 0.653 0.747
O 0.008 0.186 0.929
O 0.695 0.625 0.582
O 0.462 0.383 0.748
O 0.889 0.797 0.243
O 0.404 0.280 0.252
O 0.662 0.536 0.247
O 0.141 0.535 0.255
O 0.951 0.433 0.084
O 0.003 0.941 0.744
O 0.418 0.326 0.416
O 0.919 0.824 0.414
O 0.736 0.173 0.751
O 0.944 0.375 0.591
O 0.949 0.865 0.579
O 0.448 0.867 0.568
O 0.168 0.575 0.418
O 0.671 0.572 0.414
O 0.478 0.926 0.734
O 0.071 0.798 0.916
Ce has 7 or 8 O at 2.20–2.57 Å; Tl has 2 to 4 O at 2.32–2.92 Å (uncounted ones from 2.80); Zn has 4 O at 1.91–2.18 Å.
Volume 14.80 Å³/atom. Energy +6.2 meV/atom.
By those neighbours, the Ce polyhedra share corners and edges with one another and form sheets; the Tl polyhedra share corners and edges with one another and form isolated groups and chains; the Zn polyhedra share corners and edges with one another and form chains. All the bonds between cations and anions together form a three-dimensional network.

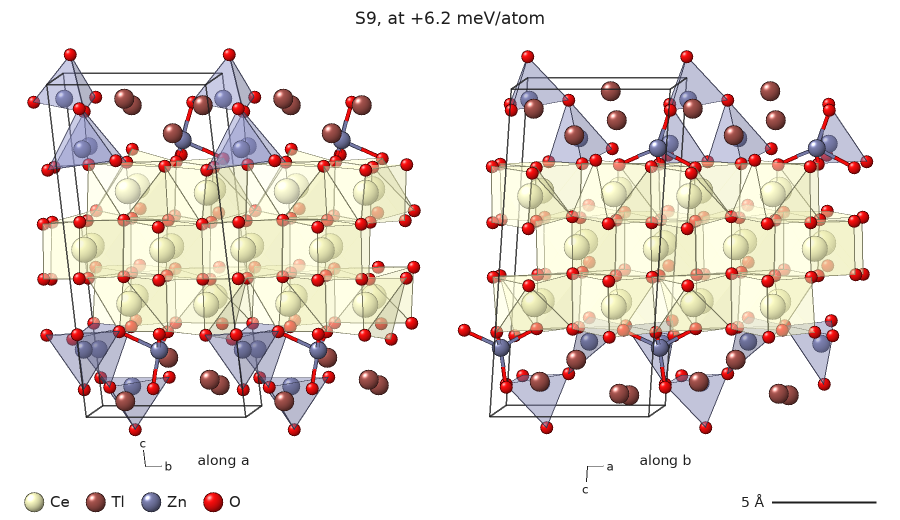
S9, at +6.2 meV/atom, seen along a (left) and along b (right), with its conventional cell outlined. Polyhedra are drawn round Ce and Zn where four to nine neighbours enclose it, and the bonds of Tl are left out.

S10, with 64 atoms in the cell that was calculated:
P1; a 7.614, b 7.780, c 16.181, α 82.7, β 81.5, γ 89.9
Ce 0.596 0.834 0.500
Ce 0.104 0.835 0.499
Ce 0.295 0.537 0.674
Ce 0.407 0.142 0.330
Ce 0.404 0.615 0.336
Ce 0.794 0.553 0.675
Ce 0.094 0.336 0.505
Ce 0.597 0.336 0.507
Ce 0.797 0.027 0.666
Ce 0.902 0.634 0.336
Ce 0.889 0.131 0.335
Ce 0.297 0.043 0.669
Tl 0.724 0.918 0.162
Tl 0.747 0.511 0.936
Tl 0.456 0.233 0.096
Tl 0.235 0.516 0.909
Tl 0.439 0.712 0.059
Tl 0.491 0.227 0.843
Tl 0.770 0.984 0.951
Tl 0.004 0.227 0.078
Zn 0.003 0.791 0.804
Zn 0.049 0.243 0.812
Zn 0.158 0.900 0.186
Zn 0.193 0.461 0.201
Zn 0.180 0.924 0.947
Zn 0.508 0.770 0.801
Zn 0.709 0.428 0.201
Zn 0.005 0.644 0.062
O 0.212 0.475 0.079
O 0.676 0.647 0.256
O 0.984 0.739 0.929
O 0.783 0.771 0.759
O 0.244 0.768 0.747
O 0.002 0.049 0.750
O 0.051 0.135 0.927
O 0.299 0.073 0.220
O 0.566 0.560 0.588
O 0.327 0.817 0.578
O 0.626 0.607 0.421
O 0.124 0.601 0.421
O 0.126 0.116 0.407
O 0.378 0.359 0.417
O 0.818 0.810 0.587
O 0.073 0.059 0.579
O 0.677 0.172 0.248
O 0.138 0.848 0.073
O 0.626 0.106 0.416
O 0.416 0.404 0.244
O 0.982 0.467 0.761
O 0.292 0.270 0.747
O 0.524 0.537 0.756
O 0.529 0.014 0.745
O 0.387 0.786 0.915
O 0.955 0.395 0.259
O 0.316 0.311 0.585
O 0.074 0.570 0.588
O 0.193 0.679 0.254
O 0.380 0.859 0.402
O 0.867 0.357 0.429
O 0.876 0.855 0.421
O 0.572 0.065 0.581
O 0.817 0.308 0.605
O 0.926 0.911 0.257
O 0.808 0.486 0.083
Ce has 7 or 8 O at 2.19–2.61 Å; Tl has 2 or 3 O at 2.32–2.71 Å; Zn has 4 or 5 O at 1.90–2.31 Å.
Volume 14.69 Å³/atom. Energy +6.4 meV/atom.
By those neighbours, the Ce polyhedra share corners and edges with one another and form sheets; the Tl polyhedra share corners and edges with one another and form isolated groups and chains; the Zn polyhedra share corners and edges with one another and form chains. All the bonds between cations and anions together form a three-dimensional network.

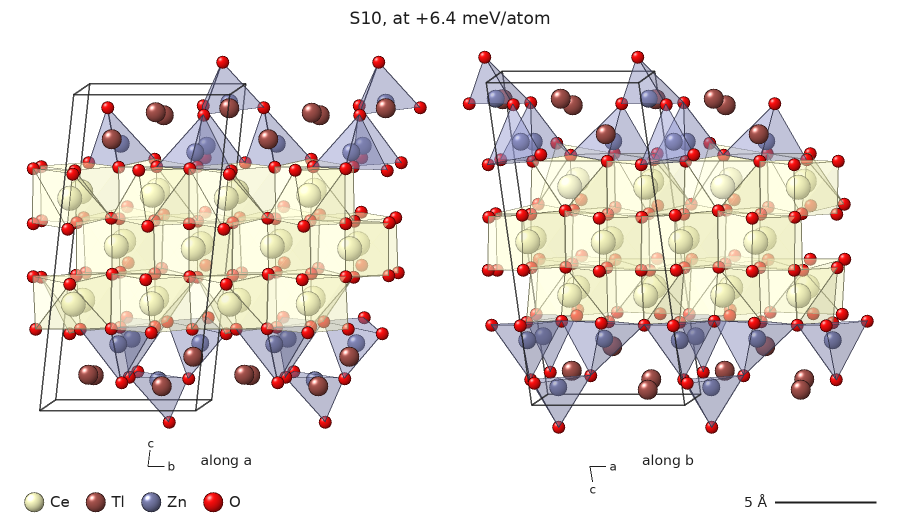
S10, at +6.4 meV/atom, seen along a (left) and along b (right), with its conventional cell outlined. Polyhedra are drawn round Ce and Zn, and the bonds of Tl are left out.

S11, with 64 atoms in the cell that was calculated:
P1; a 7.679, b 7.700, c 16.181, α 81.8, β 83.0, γ 89.9
Ce 0.156 0.395 0.499
Ce 0.152 0.899 0.497
Ce 0.444 0.701 0.327
Ce 0.847 0.589 0.669
Ce 0.369 0.594 0.665
Ce 0.448 0.200 0.322
Ce 0.649 0.902 0.495
Ce 0.645 0.395 0.497
Ce 0.945 0.209 0.331
Ce 0.354 0.093 0.664
Ce 0.856 0.108 0.665
Ce 0.941 0.685 0.336
Tl 0.074 0.273 0.839
Tl 0.483 0.264 0.051
Tl 0.760 0.544 0.899
Tl 0.488 0.752 0.086
Tl 0.268 0.565 0.941
Tl 0.771 0.500 0.158
Tl 0.014 0.231 0.055
Tl 0.764 0.995 0.924
Zn 0.251 0.991 0.190
Zn 0.724 0.976 0.191
Zn 0.089 0.841 0.814
Zn 0.531 0.804 0.799
Zn 0.064 0.822 0.059
Zn 0.214 0.480 0.196
Zn 0.562 0.290 0.798
Zn 0.343 0.988 0.939
O 0.514 0.787 0.921
O 0.341 0.321 0.743
O 0.259 0.015 0.066
O 0.189 0.205 0.237
O 0.189 0.766 0.257
O 0.475 0.983 0.237
O 0.861 0.962 0.084
O 0.913 0.706 0.777
O 0.181 0.176 0.411
O 0.171 0.667 0.425
O 0.379 0.370 0.578
O 0.383 0.873 0.577
O 0.874 0.872 0.585
O 0.626 0.618 0.586
O 0.421 0.924 0.408
O 0.925 0.928 0.408
O 0.819 0.324 0.751
O 0.133 0.856 0.929
O 0.880 0.368 0.583
O 0.583 0.580 0.758
O 0.752 0.189 0.244
O 0.727 0.739 0.256
O 0.441 0.474 0.245
O 0.976 0.477 0.255
O 0.204 0.615 0.085
O 0.597 0.041 0.745
O 0.667 0.672 0.421
O 0.666 0.175 0.412
O 0.311 0.808 0.744
O 0.127 0.613 0.600
O 0.626 0.125 0.579
O 0.132 0.120 0.579
O 0.920 0.419 0.419
O 0.426 0.427 0.410
O 0.076 0.071 0.744
O 0.499 0.188 0.915
Ce has 7 or 8 O at 2.19–2.55 Å; Tl has 2 to 4 O at 2.33–2.78 Å; Zn has 4 or 5 O at 1.91–2.24 Å.
Volume 14.69 Å³/atom. Energy +6.7 meV/atom.
By those neighbours, the Ce polyhedra share corners and edges with one another and form sheets; the Tl polyhedra share corners and edges with one another and form isolated groups and chains; the Zn polyhedra share corners and edges with one another and form sheets. All the bonds between cations and anions together form a three-dimensional network.

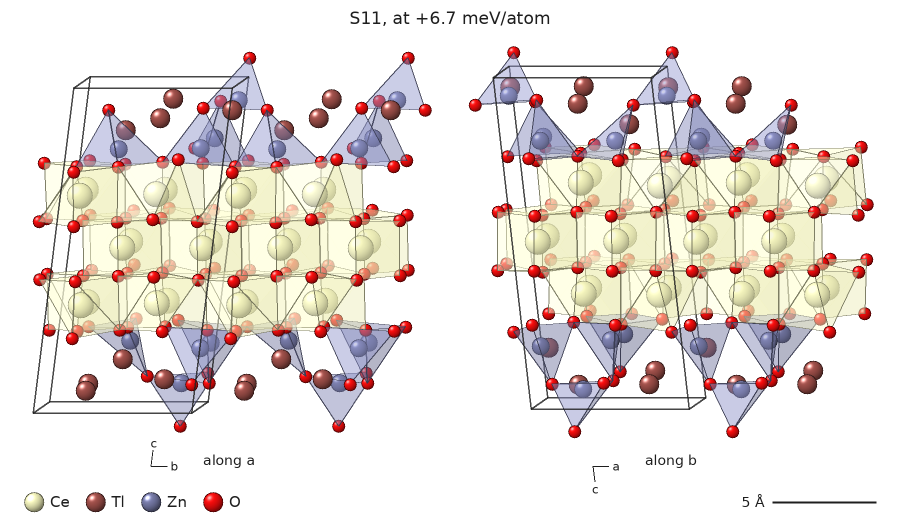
S11, at +6.7 meV/atom, seen along a (left) and along b (right), with its conventional cell outlined. Polyhedra are drawn round Ce and Zn, and the bonds of Tl are left out.

S22, with 64 atoms in the cell that was calculated:
P1; a 7.666, b 7.746, c 16.837, α 77.4, β 84.6, γ 89.8
Ce 0.072 0.338 0.491
Ce 0.071 0.828 0.498
Ce 0.871 0.159 0.329
Ce 0.789 0.504 0.662
Ce 0.286 0.494 0.654
Ce 0.860 0.664 0.326
Ce 0.581 0.830 0.498
Ce 0.582 0.335 0.492
Ce 0.359 0.667 0.336
Ce 0.285 0.018 0.657
Ce 0.805 0.009 0.657
Ce 0.351 0.147 0.336
Tl 0.996 0.160 0.825
Tl 0.994 0.762 0.027
Tl 0.723 0.447 0.943
Tl 0.887 0.233 0.108
Tl 0.197 0.380 0.946
Tl 0.489 0.202 0.821
Tl 0.186 0.959 0.159
Tl 0.611 0.971 0.984
Zn 0.662 0.511 0.184
Zn 0.124 0.461 0.197
Zn 0.984 0.697 0.793
Zn 0.530 0.670 0.795
Zn 0.448 0.294 0.125
Zn 0.618 0.942 0.200
Zn 0.283 0.812 0.883
Zn 0.408 0.632 0.030
O 0.307 0.860 0.991
O 0.270 0.225 0.729
O 0.619 0.519 0.072
O 0.617 0.686 0.248
O 0.516 0.298 0.236
O 0.872 0.431 0.236
O 0.246 0.443 0.093
O 0.034 0.505 0.735
O 0.598 0.624 0.411
O 0.600 0.120 0.412
O 0.312 0.300 0.566
O 0.302 0.787 0.590
O 0.053 0.538 0.573
O 0.564 0.545 0.572
O 0.848 0.382 0.403
O 0.341 0.379 0.402
O 0.507 0.491 0.733
O 0.453 0.583 0.913
O 0.761 0.216 0.731
O 0.759 0.733 0.742
O 0.144 0.661 0.251
O 0.136 0.208 0.257
O 0.840 0.972 0.247
O 0.384 0.940 0.262
O 0.581 0.099 0.097
O 0.396 0.885 0.773
O 0.084 0.115 0.417
O 0.089 0.628 0.412
O 0.812 0.792 0.578
O 0.810 0.299 0.568
O 0.562 0.041 0.584
O 0.055 0.052 0.575
O 0.342 0.861 0.424
O 0.845 0.866 0.412
O 0.034 0.945 0.734
O 0.060 0.674 0.901
Ce has 7 or 8 O at 2.14–2.59 Å; Tl has 2 to 4 O at 2.33–3.02 Å (uncounted ones from 2.86); Zn has 4 O at 1.91–2.20 Å.
Volume 15.17 Å³/atom. Energy +8.8 meV/atom.
By those neighbours, the Ce polyhedra share corners and edges with one another and form sheets; the Tl polyhedra share corners with one another and form isolated groups and chains; the Zn polyhedra share corners and edges with one another and form sheets. All the bonds between cations and anions together form a three-dimensional network.

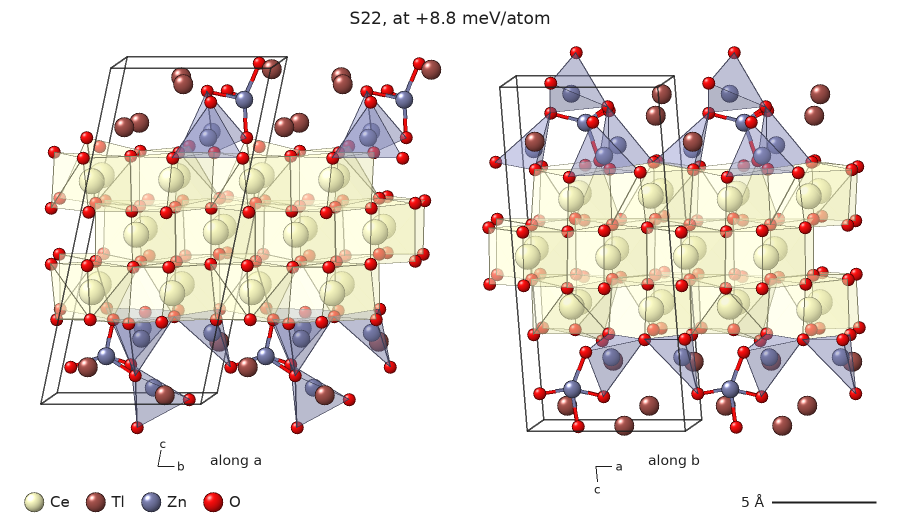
S22, at +8.8 meV/atom, seen along a (left) and along b (right), with its conventional cell outlined. Polyhedra are drawn round Ce and Zn where four to nine neighbours enclose it, and the bonds of Tl are left out.

S27, with 64 atoms in the cell that was calculated:
P1; a 7.668, b 7.721, c 16.653, α 83.4, β 79.4, γ 89.9
Ce 0.198 0.850 0.501
Ce 0.685 0.851 0.506
Ce 0.880 0.550 0.662
Ce 0.509 0.143 0.331
Ce 0.516 0.646 0.336
Ce 0.375 0.559 0.669
Ce 0.686 0.350 0.500
Ce 0.198 0.355 0.494
Ce 0.367 0.064 0.665
Ce 0.997 0.652 0.341
Ce 0.002 0.131 0.338
Ce 0.887 0.075 0.659
Tl 0.824 0.926 0.168
Tl 0.327 0.522 0.934
Tl 0.605 0.223 0.040
Tl 0.845 0.560 0.957
Tl 0.551 0.728 0.071
Tl 0.050 0.265 0.833
Tl 0.290 0.987 0.944
Tl 0.094 0.252 0.080
Zn 0.552 0.757 0.801
Zn 0.591 0.292 0.799
Zn 0.291 0.947 0.202
Zn 0.343 0.405 0.194
Zn 0.732 0.959 0.881
Zn 0.093 0.793 0.797
Zn 0.788 0.442 0.201
Zn 0.139 0.655 0.125
O 0.353 0.469 0.075
O 0.790 0.650 0.262
O 0.525 0.762 0.922
O 0.350 0.802 0.749
O 0.699 0.961 0.764
O 0.609 0.548 0.752
O 0.593 0.166 0.908
O 0.502 0.902 0.257
O 0.406 0.827 0.586
O 0.907 0.826 0.595
O 0.715 0.623 0.424
O 0.233 0.628 0.411
O 0.478 0.874 0.421
O 0.478 0.371 0.414
O 0.652 0.577 0.586
O 0.652 0.084 0.588
O 0.534 0.423 0.251
O 0.282 0.868 0.096
O 0.807 0.200 0.256
O 0.269 0.177 0.246
O 0.381 0.279 0.744
O 0.840 0.294 0.737
O 0.082 0.578 0.742
O 0.092 0.033 0.737
O 0.940 0.827 0.899
O 0.182 0.579 0.238
O 0.915 0.337 0.572
O 0.406 0.335 0.580
O 0.234 0.121 0.412
O 0.717 0.117 0.421
O 0.975 0.372 0.407
O 0.968 0.873 0.429
O 0.169 0.086 0.575
O 0.166 0.579 0.577
O 0.042 0.908 0.265
O 0.951 0.519 0.100
Ce has 7 or 8 O at 2.15–2.52 Å; Tl has 2 to 4 O at 2.24–2.74 Å; Zn has 4 O at 1.91–2.28 Å.
Volume 15.04 Å³/atom. Energy +9.0 meV/atom.
By those neighbours, the Ce polyhedra share corners and edges with one another and form sheets; the Tl polyhedra share corners and edges with one another and form isolated groups and chains; the Zn polyhedra share corners and edges with one another and form sheets. All the bonds between cations and anions together form a three-dimensional network.

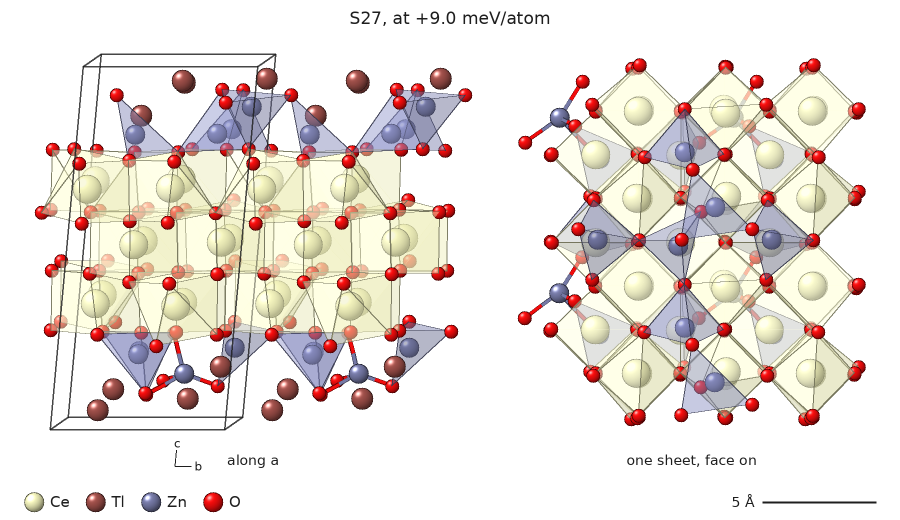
S27, at +9.0 meV/atom, seen along a (left) and as one sheet, face on (right), with its conventional cell outlined. Polyhedra are drawn round Ce and Zn where four to nine neighbours enclose it, and the bonds of Tl are left out.

S33, with 64 atoms in the cell that was calculated:
P1; a 7.624, b 7.779, c 16.037, α 84.1, β 83.7, γ 90.0
Ce 0.149 0.316 0.503
Ce 0.152 0.815 0.502
Ce 0.448 0.592 0.331
Ce 0.865 0.032 0.676
Ce 0.364 0.527 0.670
Ce 0.445 0.111 0.338
Ce 0.655 0.314 0.506
Ce 0.655 0.816 0.504
Ce 0.930 0.600 0.335
Ce 0.362 0.036 0.675
Ce 0.863 0.527 0.674
Ce 0.943 0.095 0.337
Tl 0.507 0.178 0.073
Tl 0.784 0.003 0.911
Tl 0.486 0.625 0.104
Tl 0.311 0.464 0.920
Tl 0.772 0.907 0.155
Tl 0.246 0.969 0.946
Tl 0.004 0.606 0.081
Tl 0.797 0.469 0.926
Zn 0.090 0.754 0.785
Zn 0.186 0.908 0.186
Zn 0.738 0.364 0.205
Zn 0.086 0.256 0.803
Zn 0.584 0.756 0.785
Zn 0.030 0.225 0.055
Zn 0.224 0.333 0.201
Zn 0.578 0.257 0.801
O 0.591 0.516 0.758
O 0.345 0.264 0.751
O 0.099 0.990 0.082
O 0.223 0.092 0.258
O 0.989 0.381 0.253
O 0.322 0.712 0.222
O 0.806 0.343 0.085
O 0.090 0.008 0.767
O 0.172 0.086 0.425
O 0.172 0.580 0.411
O 0.382 0.299 0.584
O 0.385 0.798 0.577
O 0.133 0.548 0.585
O 0.631 0.048 0.596
O 0.429 0.839 0.401
O 0.917 0.328 0.420
O 0.845 0.264 0.757
O 0.073 0.234 0.927
O 0.845 0.762 0.754
O 0.597 0.008 0.769
O 0.706 0.600 0.249
O 0.711 0.120 0.260
O 0.450 0.369 0.244
O 0.958 0.854 0.259
O 0.225 0.384 0.080
O 0.346 0.767 0.745
O 0.671 0.080 0.427
O 0.674 0.584 0.421
O 0.885 0.297 0.588
O 0.884 0.798 0.587
O 0.634 0.546 0.589
O 0.133 0.047 0.593
O 0.923 0.836 0.421
O 0.427 0.333 0.416
O 0.098 0.514 0.757
O 0.580 0.253 0.924
Ce has 7 or 8 O at 2.21–2.53 Å; Tl has 1 to 4 O at 2.31–2.89 Å (uncounted ones from 2.82); Zn has 4 or 5 O at 1.92–2.22 Å.
Volume 14.69 Å³/atom. Energy +9.6 meV/atom.
By those neighbours, the Ce polyhedra share corners and edges with one another and form sheets; the Tl polyhedra share corners and edges with one another and form isolated groups and chains; the Zn polyhedra share corners with one another and form sheets. All the bonds between cations and anions together form a three-dimensional network.

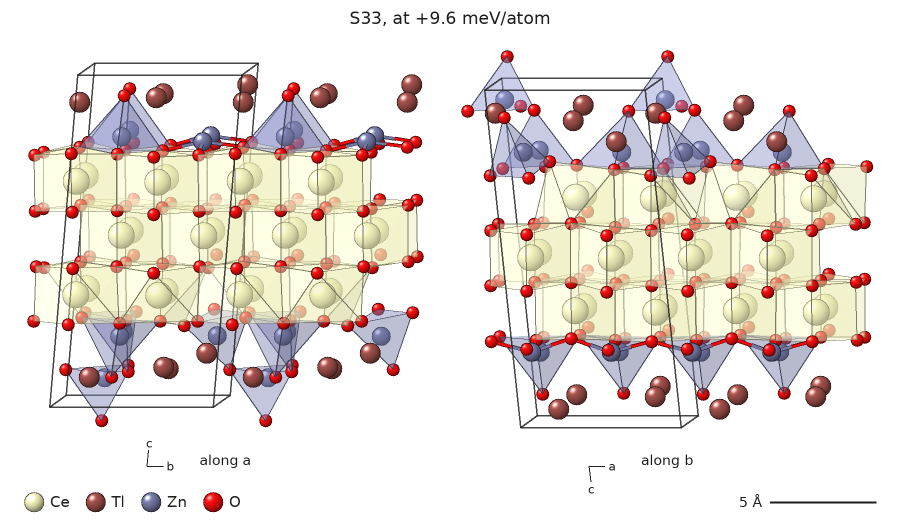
S33, at +9.6 meV/atom, seen along a (left) and along b (right), with its conventional cell outlined. Polyhedra are drawn round Ce and Zn where four to nine neighbours enclose it, and the bonds of Tl are left out.

S40, with 64 atoms in the cell that was calculated:
P1; a 7.681, b 7.710, c 16.085, α 83.3, β 82.7, γ 89.9
Ce 0.147 0.385 0.506
Ce 0.143 0.886 0.508
Ce 0.445 0.687 0.343
Ce 0.856 0.593 0.681
Ce 0.347 0.595 0.679
Ce 0.449 0.166 0.336
Ce 0.649 0.882 0.512
Ce 0.649 0.386 0.510
Ce 0.929 0.175 0.340
Ce 0.350 0.094 0.675
Ce 0.855 0.094 0.679
Ce 0.943 0.671 0.342
Tl 0.486 0.197 0.105
Tl 0.821 0.528 0.927
Tl 0.465 0.748 0.057
Tl 0.266 0.516 0.933
Tl 0.758 0.486 0.165
Tl 0.281 0.048 0.914
Tl 0.021 0.201 0.091
Tl 0.795 0.023 0.941
Zn 0.068 0.310 0.804
Zn 0.228 0.913 0.208
Zn 0.744 0.944 0.207
Zn 0.069 0.816 0.807
Zn 0.572 0.817 0.792
Zn 0.047 0.797 0.059
Zn 0.192 0.481 0.193
Zn 0.571 0.316 0.790
O 0.333 0.824 0.759
O 0.331 0.326 0.754
O 0.245 0.965 0.085
O 0.331 0.287 0.228
O 0.993 0.952 0.261
O 0.456 0.946 0.248
O 0.844 0.938 0.090
O 0.077 0.574 0.768
O 0.169 0.152 0.414
O 0.168 0.659 0.428
O 0.376 0.366 0.584
O 0.372 0.866 0.590
O 0.124 0.612 0.596
O 0.042 0.276 0.929
O 0.424 0.905 0.422
O 0.913 0.901 0.427
O 0.622 0.614 0.600
O 0.038 0.794 0.932
O 0.831 0.323 0.761
O 0.829 0.825 0.763
O 0.711 0.179 0.254
O 0.712 0.698 0.264
O 0.232 0.667 0.262
O 0.961 0.436 0.261
O 0.185 0.591 0.079
O 0.577 0.075 0.763
O 0.669 0.652 0.431
O 0.672 0.157 0.425
O 0.877 0.864 0.594
O 0.876 0.365 0.592
O 0.625 0.113 0.594
O 0.125 0.118 0.588
O 0.920 0.407 0.426
O 0.426 0.411 0.408
O 0.085 0.073 0.758
O 0.580 0.570 0.771
Ce has 7 or 8 O at 2.18–2.52 Å; Tl has 2 or 3 O at 2.33–3.02 Å (uncounted ones from 3.06); Zn has 4 or 5 O at 1.91–2.23 Å.
Volume 14.66 Å³/atom. Energy +10.1 meV/atom.
By those neighbours, the Ce polyhedra share corners and edges with one another and form sheets; the Tl polyhedra share corners and edges with one another and form isolated groups and chains; the Zn polyhedra share corners with one another and form sheets. All the bonds between cations and anions together form a three-dimensional network.

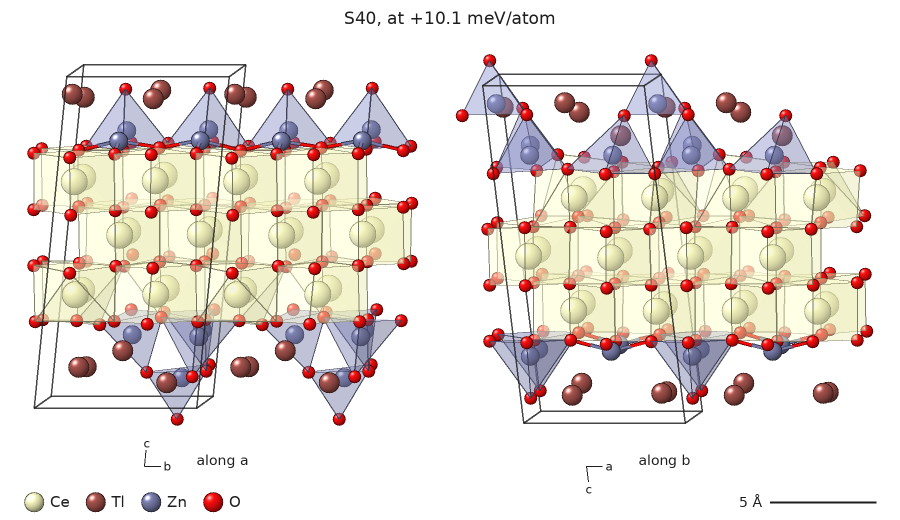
S40, at +10.1 meV/atom, seen along a (left) and along b (right), with its conventional cell outlined. Polyhedra are drawn round Ce and Zn where four to nine neighbours enclose it, and the bonds of Tl are left out.

S44, with 64 atoms in the cell that was calculated:
P1; a 7.663, b 7.720, c 16.702, α 101.1, β 96.6, γ 90.1
Ce 0.935 0.671 0.494
Ce 0.936 0.182 0.501
Ce 0.129 0.862 0.333
Ce 0.221 0.497 0.667
Ce 0.722 0.505 0.659
Ce 0.138 0.356 0.329
Ce 0.425 0.179 0.501
Ce 0.423 0.674 0.495
Ce 0.641 0.350 0.336
Ce 0.727 0.980 0.656
Ce 0.212 0.993 0.663
Ce 0.648 0.871 0.338
Tl 0.003 0.821 0.831
Tl 0.058 0.260 0.033
Tl 0.310 0.544 0.933
Tl 0.113 0.774 0.083
Tl 0.785 0.580 0.942
Tl 0.830 0.047 0.165
Tl 0.585 0.315 0.065
Tl 0.359 0.013 0.958
Zn 0.325 0.521 0.191
Zn 0.872 0.569 0.200
Zn 0.018 0.286 0.798
Zn 0.481 0.321 0.798
Zn 0.538 0.730 0.123
Zn 0.373 0.078 0.199
Zn 0.520 0.782 0.793
Zn 0.710 0.128 0.877
O 0.602 0.918 0.901
O 0.731 0.773 0.733
O 0.331 0.512 0.073
O 0.380 0.334 0.248
O 0.486 0.719 0.236
O 0.123 0.589 0.246
O 0.734 0.583 0.096
O 0.971 0.490 0.742
O 0.404 0.391 0.415
O 0.403 0.894 0.413
O 0.698 0.702 0.569
O 0.706 0.218 0.591
O 0.956 0.466 0.580
O 0.445 0.462 0.579
O 0.157 0.635 0.410
O 0.660 0.634 0.404
O 0.506 0.518 0.746
O 0.547 0.353 0.918
O 0.274 0.789 0.740
O 0.244 0.270 0.748
O 0.853 0.362 0.253
O 0.863 0.818 0.259
O 0.155 0.059 0.253
O 0.610 0.079 0.262
O 0.394 0.919 0.095
O 0.603 0.111 0.760
O 0.917 0.899 0.419
O 0.914 0.386 0.415
O 0.200 0.216 0.584
O 0.199 0.706 0.576
O 0.445 0.959 0.582
O 0.958 0.955 0.577
O 0.662 0.152 0.426
O 0.158 0.148 0.418
O 0.981 0.039 0.737
O 0.928 0.272 0.901
Ce has 7 or 8 O at 2.14–2.48 Å; Tl has 2 to 4 O at 2.25–2.79 Å; Zn has 4 O at 1.91–2.28 Å.
Volume 15.05 Å³/atom. Energy +10.7 meV/atom.
By those neighbours, the Ce polyhedra share corners and edges with one another and form sheets; the Tl polyhedra share corners and edges with one another and form isolated groups and chains; the Zn polyhedra share corners and edges with one another and form sheets. All the bonds between cations and anions together form a three-dimensional network.

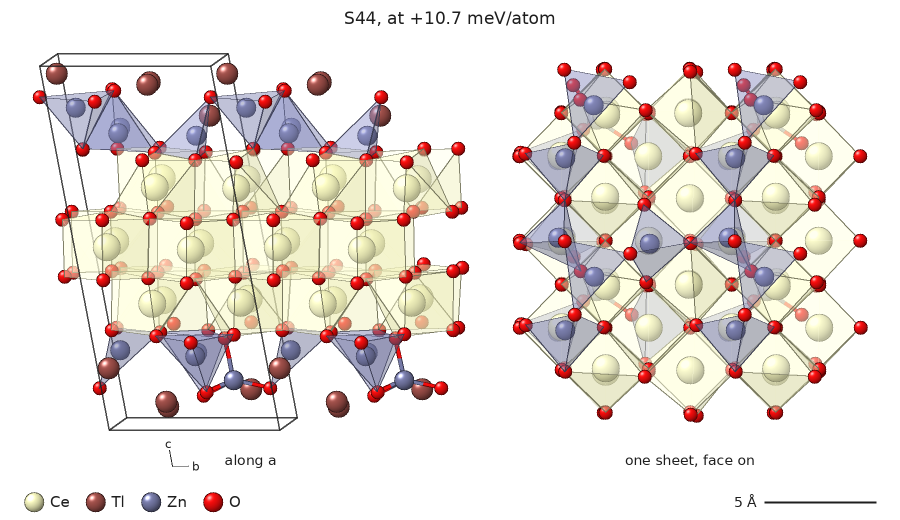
S44, at +10.7 meV/atom, seen along a (left) and as one sheet, face on (right), with its conventional cell outlined. Polyhedra are drawn round Ce and Zn where four to nine neighbours enclose it, and the bonds of Tl are left out.

The lowest state's formation energy from the elements is -2.567 eV per atom. It lies at +107.6 meV/atom against the lowest mixture of the competing phases that were tried. At 0 K in this potential, Ce3Tl2Zn2O9 is unstable against decomposition into CeO2, Tl2O and ZnO. In this potential, at 100, 200, 300, 450, 600, 750 and 900 K Ce3Tl2Zn2O9 is unstable, and would split into CeO2, Tl2O and ZnO.
